# Bound pairs of defects: K2AgPb3AuO6, polymorph F3

The nominal charges in K2AgPb3AuO6 are K +1, Ag +1, Pb +2, Au +3 and O -2.

Defects of opposite charge attract, and two antisites that undo each other can sit side by side. So the cheapest neutral exchanges or pairs of vacancies were put in one cell and relaxed, the first on its chosen site and the second on the nearest site of its kind. A vacancy near its own interstitial wasn't tried. Such a pair may heal, but where it doesn't it can be much cheaper than the two apart. Such a cell is neutral, but its dipole still meets its images. That is taken away as for two point charges, of the size that the two have when apart, in the static permittivity, and half of it joins the error bar, taken at their nominal charges if those are larger.

The supercell of 104 atoms, the settings of VASP's r²SCAN+rVV10, the formation energy and the crystal's chemical potentials are those of the native point defects. There the perfect cell's energy was −2392.2462 eV, and HSE06's band edges gave E_v = 2.382 eV and a gap of 2.47 eV.

## The K-on-Pb antisite with the Pb-on-K antisite

The two sites are 3.78 Å apart in the perfect crystal. VASP printed this energy after each step of the relaxation, in eV, and then these last iterations.

```
   1 F= -.23894002E+04 E0= -.23894002E+04  d E =-.586518E-22
   1 F= -.23909610E+04 E0= -.23909610E+04  d E =-.239096E+04
   2 F= -.23912077E+04 E0= -.23912077E+04  d E =-.239121E+04
   3 F= -.23913103E+04 E0= -.23913103E+04  d E =-.239131E+04
   4 F= -.23913776E+04 E0= -.23913776E+04  d E =-.239138E+04
   5 F= -.23914084E+04 E0= -.23914084E+04  d E =-.239141E+04
   6 F= -.23914191E+04 E0= -.23914191E+04  d E =-.239142E+04
   7 F= -.23914279E+04 E0= -.23914279E+04  d E =-.239143E+04
   8 F= -.23914308E+04 E0= -.23914308E+04  d E =-.239143E+04
   9 F= -.23914324E+04 E0= -.23914324E+04  d E =-.239143E+04
   1 F= -.23914333E+04 E0= -.23914333E+04  d E =-.154378E-29

       N       E                     dE             d eps       ncg     rms          rms(c)
...
DAV:   7    -0.239143419304E+04   -0.11020E-02   -0.41694E-02  1552   0.463E-01    0.261E-01
DAV:   8    -0.239143357857E+04    0.61447E-03   -0.59190E-03  1240   0.194E-01    0.209E-01
DAV:   9    -0.239143388535E+04   -0.30678E-03   -0.17980E-02   912   0.273E-01    0.189E-01
DAV:  10    -0.239143402296E+04   -0.13761E-03   -0.60479E-03  1168   0.170E-01    0.204E-01
DAV:  11    -0.239143327492E+04    0.74804E-03   -0.33767E-03  1008   0.127E-01    0.844E-02
DAV:  12    -0.239143325427E+04    0.20651E-04   -0.19269E-03   888   0.792E-02
   1 F= -.23914333E+04 E0= -.23914333E+04  d E =-.154378E-29

  free  energy   TOTEN  =     -2391.43325427 eV
  energy  without entropy=    -2391.43325427  energy(sigma->0) =    -2391.43325427
```

With the other k-point the same atoms gave this.

```
   1 F= -.23912751E+04 E0= -.23912751E+04  d E =-.204176E-19
```

Among the native defects, the two relaxed states gave these values.

| State | E_defect − E_perfect (eV) | Far atoms' constant (V) | E_corr (eV) | E_f against the pure elements, at E_F = 0 (eV) |
|---|---|---|---|---|
| K-on-Pb antisite at −1 | 53.213 | 0.151 | 0.178 | 0.82 |
| Pb-on-K antisite at +1 | −52.278 | −0.108 | 0.135 | 0.43 |

The pair's cell lies −2391.4333 − (−2392.2462) = 0.813 eV from the perfect one, and its largest force ended at 0.035 eV/Å. The relaxation and the second sampling of k took 32 min of wall time on 16 CPU cores. Far apart the two are cheapest at charges −1 and +1, where they cost (53.213) + (0.178) + (−52.278) + (0.135) = 1.249 eV, counting each one's difference and its correction. Two such point charges attract by 0.155 eV among their images and by 0.237 eV alone, so −0.082 eV is added to the pair's cell. Their binding energy is 1.249 − (0.731) = 0.52 ± 0.13 eV, where a positive value means that they attract. The error bar covers the k-points, the corrections and the three relaxations, and leaves out strain between images and the functional. An exchange adds and removes nothing, so the pair costs 0.73 eV under any conditions.

## The Ag-on-K antisite with the K-on-Ag antisite

The two sites are 3.46 Å apart in the perfect crystal. VASP printed this energy after each step of the relaxation, in eV, and then these last iterations.

```
   1 F= -.23882705E+04 E0= -.23882705E+04  d E =-.353257E-11
   1 F= -.23900995E+04 E0= -.23900995E+04  d E =-.239010E+04
   2 F= -.23903360E+04 E0= -.23903360E+04  d E =-.239034E+04
   3 F= -.23904395E+04 E0= -.23904395E+04  d E =-.239044E+04
   4 F= -.23905095E+04 E0= -.23905095E+04  d E =-.239051E+04
   5 F= -.23905946E+04 E0= -.23905946E+04  d E =-.239059E+04
   6 F= -.23906658E+04 E0= -.23906658E+04  d E =-.239067E+04
   7 F= -.23907913E+04 E0= -.23907913E+04  d E =-.239079E+04
   8 F= -.23908970E+04 E0= -.23908970E+04  d E =-.239090E+04
   9 F= -.23909975E+04 E0= -.23909975E+04  d E =-.239100E+04
  10 F= -.23910600E+04 E0= -.23910600E+04  d E =-.239106E+04
  11 F= -.23911137E+04 E0= -.23911137E+04  d E =-.239111E+04
  12 F= -.23911463E+04 E0= -.23911463E+04  d E =-.239115E+04
  13 F= -.23911576E+04 E0= -.23911576E+04  d E =-.239116E+04
  14 F= -.23911642E+04 E0= -.23911642E+04  d E =-.239116E+04
  15 F= -.23911674E+04 E0= -.23911674E+04  d E =-.239117E+04
  16 F= -.23911700E+04 E0= -.23911700E+04  d E =-.239117E+04
  17 F= -.23911712E+04 E0= -.23911712E+04  d E =-.239117E+04
   1 F= -.23911719E+04 E0= -.23911719E+04  d E =-.195393E-20
   1 F= -.23910407E+04 E0= -.23910407E+04  d E =-.215864E-19
   1 F= -.23911712E+04 E0= -.23911712E+04  d E =-.379208E-23

       N       E                     dE             d eps       ncg     rms          rms(c)
...
DAV:   9    -0.239117602989E+04    0.73854E-01   -0.43817E-01  1224   0.139E+00    0.110E+00
DAV:  10    -0.239116983430E+04    0.61956E-02   -0.17576E-01  1264   0.941E-01    0.540E-01
DAV:  11    -0.239117250891E+04   -0.26746E-02   -0.40909E-02  1272   0.436E-01    0.328E-01
DAV:  12    -0.239117116001E+04    0.13489E-02   -0.69738E-03  1288   0.251E-01    0.157E-01
DAV:  13    -0.239117129546E+04   -0.13545E-03   -0.54362E-03   944   0.142E-01    0.831E-02
DAV:  14    -0.239117123860E+04    0.56865E-04   -0.71818E-04   664   0.904E-02
   1 F= -.23911712E+04 E0= -.23911712E+04  d E =-.379208E-23

  free  energy   TOTEN  =     -2391.17123860 eV
  energy  without entropy=    -2391.17123860  energy(sigma->0) =    -2391.17123860
```

With the other k-point the same atoms gave this.

```
   1 F= -.23909840E+04 E0= -.23909840E+04  d E =-.281193E-20
```

Among the native defects, the two relaxed states gave these values.

| State | E_defect − E_perfect (eV) | Far atoms' constant (V) | E_corr (eV) | E_f against the pure elements, at E_F = 0 (eV) |
|---|---|---|---|---|
| Ag-on-K antisite at 0 | −12.633 | 0.000 | 0.000 | 2.69 |
| K-on-Ag antisite at 0 | 14.130 | 0.000 | 0.000 | −1.20 |

The pair's cell lies −2391.1712 − (−2392.2462) = 1.075 eV from the perfect one, and its largest force ended at 0.037 eV/Å. The relaxation and the second sampling of k took 72 min of wall time on 16 CPU cores. Far apart the two are cheapest at charges 0 and 0, where they cost (−12.633) + (0.000) + (14.130) + (0.000) = 1.497 eV, counting each one's difference and its correction. Their binding energy is 1.497 − (1.075) = 0.42 ± 0.06 eV, where a positive value means that they attract. The error bar covers the k-points, the corrections and the three relaxations, and leaves out strain between images and the functional. An exchange adds and removes nothing, so the pair costs 1.07 eV under any conditions.

## The Ag-on-Pb antisite with the Pb-on-Ag antisite

The two sites are 3.39 Å apart in the perfect crystal. VASP printed this energy after each step of the relaxation, in eV, and then these last iterations.

```
   1 F= -.23881913E+04 E0= -.23881913E+04  d E =-.716904E-19
   1 F= -.23895858E+04 E0= -.23895858E+04  d E =-.238959E+04
   2 F= -.23900261E+04 E0= -.23900261E+04  d E =-.239003E+04
   3 F= -.23902174E+04 E0= -.23902174E+04  d E =-.239022E+04
   4 F= -.23903910E+04 E0= -.23903910E+04  d E =-.239039E+04
   5 F= -.23904870E+04 E0= -.23904870E+04  d E =-.239049E+04
   6 F= -.23905541E+04 E0= -.23905541E+04  d E =-.239055E+04
   7 F= -.23905918E+04 E0= -.23905918E+04  d E =-.239059E+04
   8 F= -.23906079E+04 E0= -.23906079E+04  d E =-.239061E+04
   9 F= -.23906218E+04 E0= -.23906218E+04  d E =-.239062E+04
  10 F= -.23906290E+04 E0= -.23906290E+04  d E =-.239063E+04
  11 F= -.23906335E+04 E0= -.23906335E+04  d E =-.239063E+04
  12 F= -.23906357E+04 E0= -.23906357E+04  d E =-.239064E+04
  13 F= -.23906369E+04 E0= -.23906369E+04  d E =-.239064E+04
   1 F= -.23906381E+04 E0= -.23906381E+04  d E =-.814362E-22

       N       E                     dE             d eps       ncg     rms          rms(c)
...
DAV:   3    -0.239064029128E+04    0.97160E-01   -0.24796E-01  1248   0.163E+00    0.106E+00
DAV:   4    -0.239064039800E+04   -0.10672E-03   -0.27616E-01  1424   0.143E+00    0.639E-01
DAV:   5    -0.239063825239E+04    0.21456E-02   -0.57138E-02  1232   0.601E-01    0.442E-01
DAV:   6    -0.239063843497E+04   -0.18258E-03   -0.30560E-02  1048   0.331E-01    0.212E-01
DAV:   7    -0.239063816259E+04    0.27238E-03   -0.46208E-03  1104   0.192E-01    0.160E-01
DAV:   8    -0.239063810280E+04    0.59789E-04   -0.20759E-03   928   0.117E-01
   1 F= -.23906381E+04 E0= -.23906381E+04  d E =-.814362E-22

  free  energy   TOTEN  =     -2390.63810280 eV
  energy  without entropy=    -2390.63810280  energy(sigma->0) =    -2390.63810280
```

With the other k-point the same atoms gave this.

```
   1 F= -.23905160E+04 E0= -.23905160E+04  d E =-.250019E-15
```

Among the native defects, the two relaxed states gave these values.

| State | E_defect − E_perfect (eV) | Far atoms' constant (V) | E_corr (eV) | E_f against the pure elements, at E_F = 0 (eV) |
|---|---|---|---|---|
| Ag-on-Pb antisite at −1 | 40.790 | 0.070 | 0.097 | 3.64 |
| Pb-on-Ag antisite at +1 | −38.784 | −0.047 | 0.074 | −1.46 |

The pair's cell lies −2390.6381 − (−2392.2462) = 1.608 eV from the perfect one, and its largest force ended at 0.040 eV/Å. The relaxation and the second sampling of k took 39 min of wall time on 16 CPU cores. Far apart the two are cheapest at charges −1 and +1, where they cost (40.790) + (0.097) + (−38.784) + (0.074) = 2.177 eV, counting each one's difference and its correction. Two such point charges attract by 0.310 eV among their images and by 0.315 eV alone, so −0.005 eV is added to the pair's cell. Their binding energy is 2.177 − (1.603) = 0.57 ± 0.12 eV, where a positive value means that they attract. The error bar covers the k-points, the corrections and the three relaxations, and leaves out strain between images and the functional. An exchange adds and removes nothing, so the pair costs 1.60 eV under any conditions.

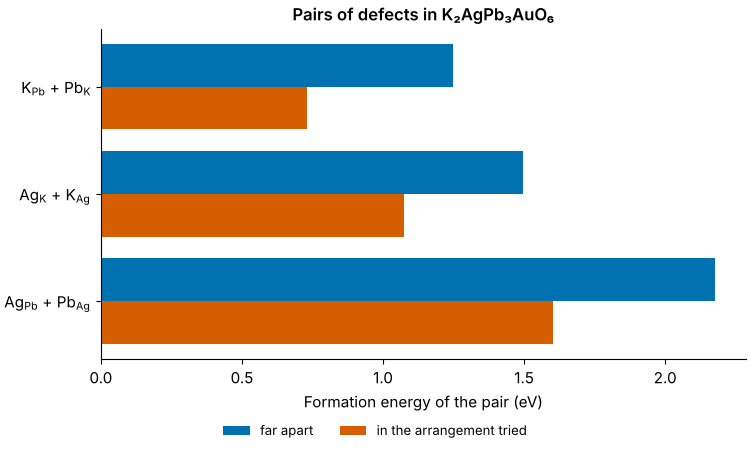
Each neutral pair's formation energy with its two defects far apart, and with the second on the nearest site of its kind to the first one's chosen site, which needn't be the closest pair in the crystal. The difference is their binding energy. A subscript is the site.

One arrangement of each pair was tried: the first defect on its chosen site, and the second on the nearest to that, which needn't be its own best. Another may bind more strongly.
